# Polymorphs under pressure: Ho2Re3H18, polymorph S1

DFT here is VASP in r²SCAN+rVV10.

The nominal charges in Ho2Re3H18 are Ho +3, Re +4 and H -1.

## The polymorphs of Ho2Re3H18 under pressure

Pressure favours the denser polymorph, since its free energy rises at a rate equal to its volume. All are counted from S1, which has the lowest free energy at 300 K among those calculated in DFT, though it need not have the lowest static energy. To first order, one that lies ΔF above it and differs in volume by ΔV overtakes it at P = −ΔF/ΔV, where one GPa times one Å³ is 6.2415 meV. The static energy ΔE gives a second estimate, without vibrations or the orderings' entropy.

No new runs are needed for this. A static energy is that of the polymorph's lowest state, as it was relaxed for the ranking in r²SCAN+rVV10, with the 4f shell of Ho in the core, with no spin–orbit coupling, and a volume is the mean over its states by their shares at 300 K. The free energies are those of the polymorphs' ranking, which adds the learned potential's harmonic vibrations and the orderings' entropy to DFT's energies. A relaxation settles a volume only roughly, so a ΔV within a chosen 0.5%, here 0.039 Å³/atom, is taken to leave the crossing unresolved.

| polymorph | volume (Å³/atom) | ΔV (Å³/atom) | ΔF at 300 K (meV/atom) | static ΔE (meV/atom) | crossing at 300 K (GPa) | static crossing (GPa) |
| --- | --- | --- | --- | --- | --- | --- |
| S1 | 7.818 | 0.000 | 0.00 | 0.00 | — | — |
| S27 | 7.340 | -0.478 | +2.24 | +8.59 | 0.75 | 2.88 |
| S24 | 7.309 | -0.509 | +3.39 | +9.05 | 1.07 | 2.85 |
| S10 | 7.491 | -0.327 | +4.42 | +9.05 | 2.17 | 4.43 |
| S32 | 7.372 | -0.446 | +4.60 | +9.67 | 1.65 | 3.47 |
| S3 | 7.460 | -0.358 | +4.83 | +8.36 | 2.16 | 3.74 |
| S4 | 7.439 | -0.379 | +5.65 | +8.52 | 2.39 | 3.60 |
| S6 | 7.790 | -0.028 | +5.96 | +7.09 | unresolved | unresolved |
| S5 | 7.419 | -0.399 | +6.05 | +8.85 | 2.43 | 3.55 |
| S70 | 7.301 | -0.517 | +6.05 | +13.24 | 1.87 | 4.10 |
| S2 | 7.776 | -0.042 | +6.09 | +6.23 | above 14.6 | above 14.6 |
| S7 | 7.487 | -0.331 | +7.30 | +9.46 | 3.53 | 4.58 |
| S9 | 7.729 | -0.089 | +8.37 | +7.91 | above 14.6 | 14.24 |
| S157 | 7.483 | -0.335 | +8.94 | +11.87 | 4.28 | 5.68 |
| S255 | 7.489 | -0.329 | +11.15 | +15.72 | 5.43 | 7.66 |
| S411 | 7.322 | -0.496 | +11.78 | +19.00 | 3.81 | 6.14 |
| S106 | 7.520 | -0.298 | +12.70 | +14.89 | 6.83 | 8.01 |
| S678 | 7.718 | -0.100 | +17.60 | +23.21 | above 14.6 | above 14.6 |
| S1124 | 8.313 | +0.495 | +29.58 | +31.98 | none | none |
| S1299 | 7.549 | -0.269 | +46.24 | +51.55 | above 14.6 | above 14.6 |

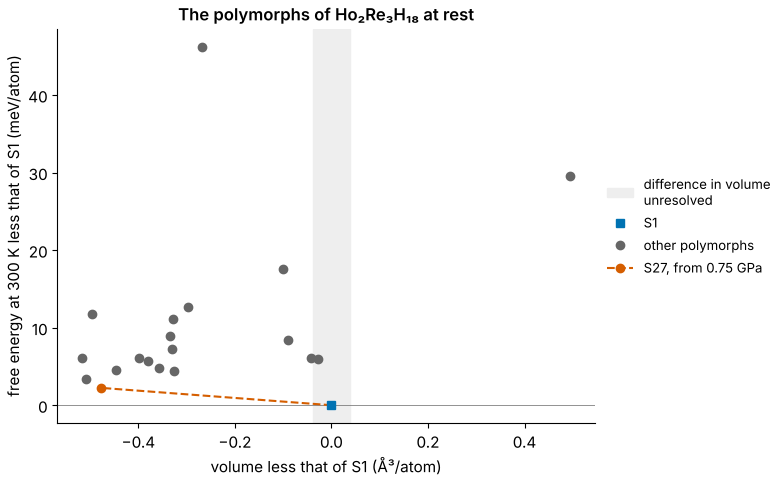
Each polymorph's free energy at 300 K against its static volume, both counted from those of S1. Pressure favours the points to the left. A dashed line leads to each polymorph that takes over, and its steepness is proportional to the pressure at which it does.

First order neglects that two polymorphs may compress differently, so it holds only at a pressure that is small beside the bulk modulus. That of S1 is 72.8 GPa, and the order is followed to a fifth of it, 14.6 GPa. At 300 K, S27 takes over from S1 at 2.24/(0.478 × 6.2415) = 0.75 GPa. Moving their difference in volume by 0.039 either way makes that 0.69 to 0.82 GPa, and each meV per atom of error in their free energies moves it by 0.34 GPa. Allowing for a volume that is up to 0.039 Å³/atom smaller than calculated, S24 and S70 might overtake S27 below 14.6 GPa.

### How far to trust it

The thermal terms are the learned potential's and harmonic, which is poor for a polymorph with soft modes, and nothing here measures their error. The volumes are static ones at rest, so thermal expansion is left out. Only polymorphs that were calculated in DFT are compared, so a denser one that is high at rest would be missed, and so would decomposition into other compounds.
